# The search for the structures of GdHoScSnBr11

The nominal charges in GdHoScSnBr11 are Gd +3, Ho +3, Sc +3, Sn +2 and Br -1. A search relaxed 30879 starts, in cells of up to 60 atoms, and found 3671 distinct states, numbered from the lowest. These energies come from a learned interatomic potential, not from DFT, and are for static structures at zero pressure. They are in meV per atom above the lowest state. A structure is given by its space group, its conventional cell in Å and degrees, and one atom of each site, with its Wyckoff position and fractional coordinates. Wave vectors and meshes refer to the primitive cell that was calculated, which isn't always the one printed. An atom's neighbours are those within 1.2 times the distance of its nearest, with each distance scaled by the two atoms' covalent radii, and any within the sum of those radii.

## The course of the search

Of the states, 245 lie within 5 meV/atom of the lowest, 395 within 10, 1571 within 25, 2443 within 50 and 3669 within 100. After the first search, 3 more lineages each began from starts of their own, and then all were merged. Before the merger the first search ended at +0.3 meV/atom, and the others at +10.5, +10.0 and +5.6. No start reached the lowest state directly: it came from changing or reordering another, so a lower state may well exist. Within 50 meV/atom of it, starts reached 2431 states, 1744 of them only once and 186 twice. By the Chao1 estimate about 8128 more in that range were missed.

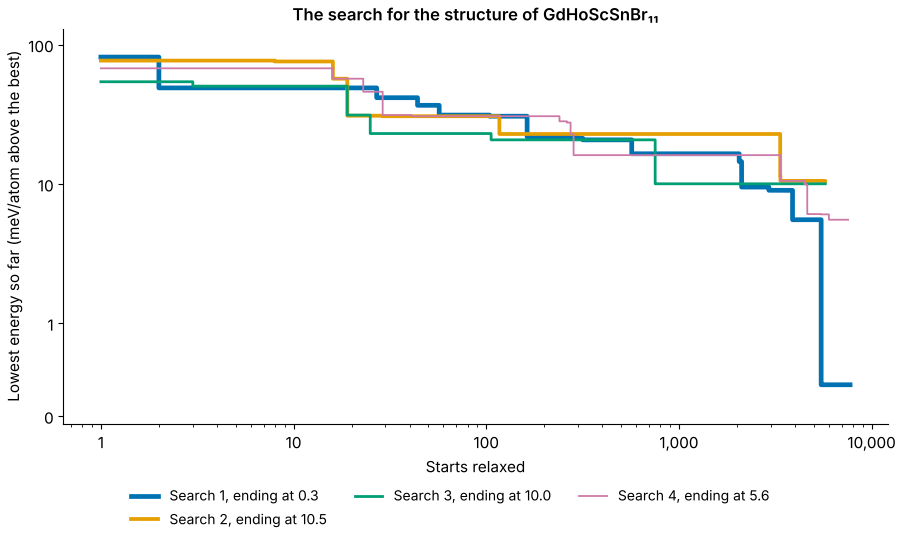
The lowest energy against the number of starts in 4 independent searches, which ended at 0.3, 10.5, 10.0 and 5.6 meV/atom above the lowest state. They were then merged, and 3,960 more starts, not shown, lowered it by 0.1 meV/atom. The energy axis is linear up to 1 meV/atom and logarithmic above.

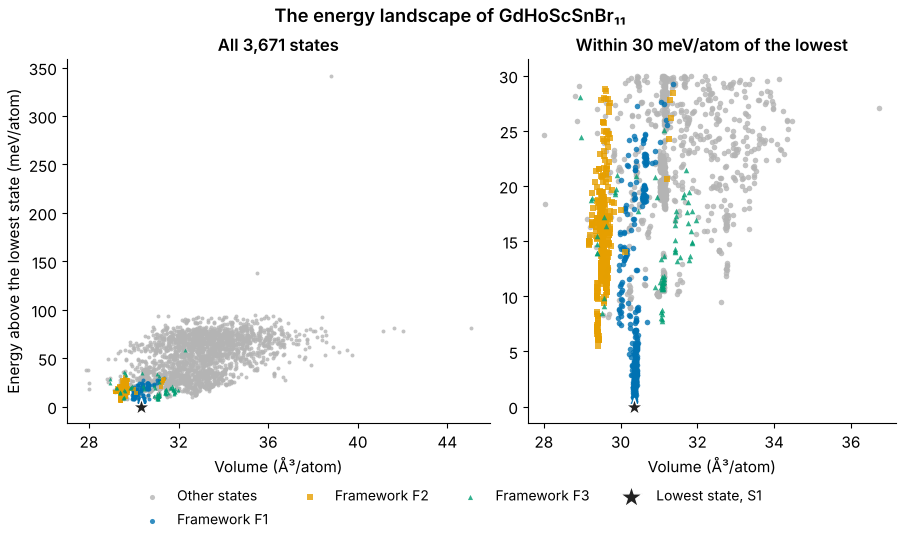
The energy and volume of the 3,671 states that the search relaxed fully, of which 1,869 lie within 30 meV/atom of the lowest. The lowest, S1, has space group P-1 and 30.34 Å³/atom. Only the lower starts were followed to the end, so high states are under-counted. A framework's colour marks any state that loosely matches its geometry, in a cell of any size.

## The low-lying structures

S1, with 60 atoms in the cell that was calculated:
P-1; a 6.681, b 15.421, c 18.029, α 93.2, β 98.0, γ 97.0
Gd 2i 0.723 0.200 0.621
Gd 2i 0.775 0.300 0.381
Ho 2i 0.518 0.156 0.134
Ho 2i 0.775 0.412 0.135
Sc 2i 0.973 0.336 0.861
Sc 2i 0.733 0.094 0.860
Sn 2i 0.564 0.049 0.387
Sn 2i 0.936 0.451 0.614
Br 2i 0.840 0.068 0.728
Br 2i 0.340 0.426 0.901
Br 2i 0.429 0.204 0.274
Br 2i 0.137 0.054 0.099
Br 2i 0.328 0.122 0.635
Br 2i 0.489 0.217 0.469
Br 2i 0.369 0.002 0.815
Br 2i 0.150 0.515 0.185
Br 2i 0.621 0.121 0.994
Br 2i 0.779 0.044 0.533
Br 2i 0.933 0.140 0.359
Br 2i 0.067 0.296 0.728
Br 2i 0.090 0.188 0.909
Br 2i 0.658 0.433 0.275
Br 2i 0.397 0.313 0.088
Br 2i 0.564 0.360 0.640
Br 2i 0.723 0.457 0.468
Br 2i 0.607 0.244 0.819
Br 2i 0.902 0.254 0.178
Br 2i 0.875 0.378 0.994
Br 2i 0.010 0.282 0.532
Br 2i 0.168 0.378 0.364
Gd has 7 Br at 2.81–2.99 Å; Ho has 6 Br at 2.75–2.80 Å; Sc has 6 Br at 2.61–2.67 Å; Sn has 6 Br at 2.80–3.36 Å (uncounted ones from 3.39).
Volume 30.34 Å³/atom. Energy 0.0 meV/atom.
By those neighbours, the Gd polyhedra share edges with one another and form isolated groups; the Ho polyhedra share edges with one another and form isolated groups; the Sc polyhedra share edges with one another and form isolated groups; the Sn polyhedra share edges with one another and form isolated groups. All the bonds between cations and anions together form sheets.

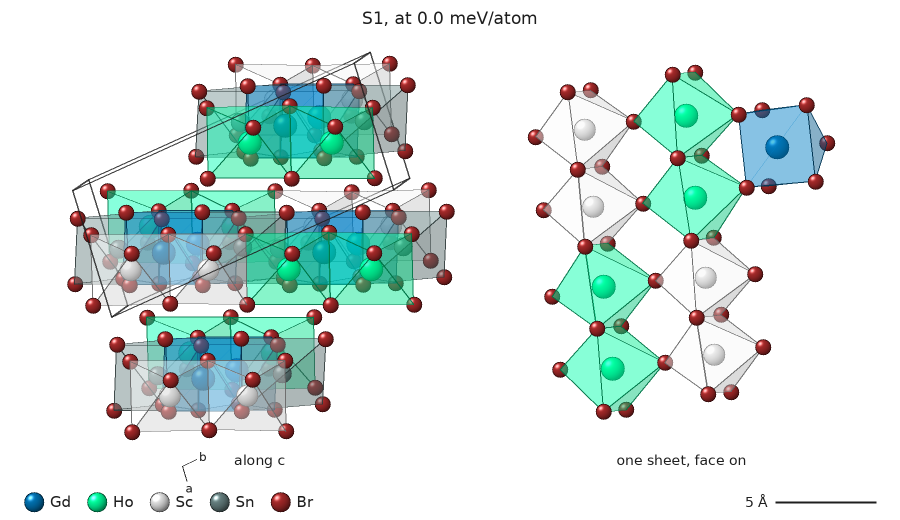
S1, at 0.0 meV/atom, seen along c (left) and as part of one sheet, face on (right), with its conventional cell outlined. Polyhedra are drawn round Gd, Ho, Sc and Sn.

S2, with 60 atoms in the cell that was calculated:
P-1; a 6.682, b 15.417, c 18.042, α 93.1, β 98.0, γ 97.1
Gd 2i 0.973 0.449 0.619
Gd 2i 0.474 0.951 0.619
Ho 2i 0.779 0.413 0.134
Ho 2i 0.518 0.155 0.135
Sc 2i 0.026 0.663 0.140
Sc 2i 0.271 0.907 0.139
Sn 2i 0.815 0.299 0.387
Sn 2i 0.315 0.799 0.386
Br 2i 0.086 0.316 0.728
Br 2i 0.606 0.685 0.902
Br 2i 0.682 0.456 0.274
Br 2i 0.578 0.372 0.634
Br 2i 0.740 0.467 0.469
Br 2i 0.613 0.243 0.814
Br 2i 0.868 0.369 0.994
Br 2i 0.030 0.293 0.532
Br 2i 0.184 0.391 0.359
Br 2i 0.335 0.428 0.911
Br 2i 0.841 0.486 0.821
Br 2i 0.593 0.819 0.725
Br 2i 0.093 0.187 0.899
Br 2i 0.182 0.951 0.272
Br 2i 0.081 0.873 0.636
Br 2i 0.238 0.968 0.468
Br 2i 0.105 0.745 0.816
Br 2i 0.373 0.871 0.006
Br 2i 0.526 0.794 0.532
Br 2i 0.686 0.889 0.361
Br 2i 0.857 0.948 0.910
Br 2i 0.360 0.004 0.821
Gd has 7 Br at 2.81–3.00 Å; Ho has 6 Br at 2.75–2.80 Å; Sc has 6 Br at 2.62–2.66 Å; Sn has 6 Br at 2.80–3.37 Å (uncounted ones from 3.38).
Volume 30.36 Å³/atom. Energy +0.3 meV/atom.
By those neighbours, the Gd polyhedra share edges with one another and form isolated groups; the Ho polyhedra share edges with one another and form isolated groups; the Sc polyhedra share edges with one another and form isolated groups; the Sn polyhedra share edges with one another and form isolated groups. All the bonds between cations and anions together form sheets.

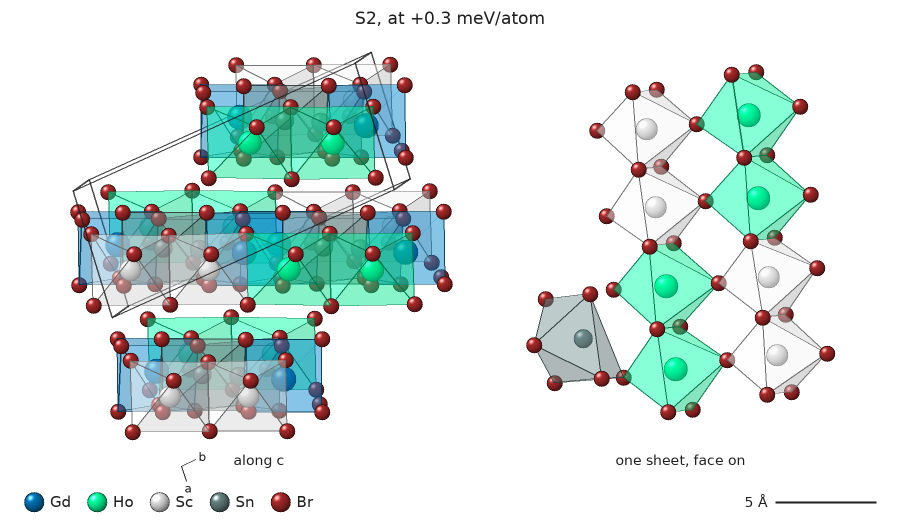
S2, at +0.3 meV/atom, seen along c (left) and as part of one sheet, face on (right), with its conventional cell outlined. Polyhedra are drawn round Gd, Ho, Sc and Sn.

S3, with 60 atoms in the cell that was calculated:
P1; a 6.681, b 15.419, c 18.038, α 81.5, β 85.8, γ 82.9
Gd 0.775 0.750 0.880
Gd 0.388 0.090 0.118
Gd 0.273 0.250 0.879
Gd 0.885 0.591 0.119
Ho 0.201 0.166 0.364
Ho 0.715 0.923 0.634
Ho 0.970 0.667 0.634
Ho 0.936 0.424 0.365
Sc 0.446 0.918 0.360
Sc 0.690 0.674 0.360
Sc 0.224 0.415 0.639
Sc 0.463 0.174 0.639
Sn 0.487 0.997 0.886
Sn 0.674 0.843 0.113
Sn 0.988 0.497 0.886
Sn 0.172 0.343 0.112
Br 0.094 0.680 0.774
Br 0.083 0.835 0.588
Br 0.069 0.158 0.225
Br 0.826 0.254 0.403
Br 0.612 0.595 0.858
Br 0.079 0.195 0.030
Br 0.597 0.755 0.678
Br 0.796 0.835 0.314
Br 0.329 0.170 0.505
Br 0.083 0.645 0.969
Br 0.549 0.245 0.140
Br 0.864 0.909 0.774
Br 0.341 0.574 0.598
Br 0.303 0.930 0.227
Br 0.096 0.996 0.408
Br 0.377 0.832 0.864
Br 0.310 0.955 0.032
Br 0.351 0.014 0.683
Br 0.569 0.077 0.319
Br 0.583 0.919 0.493
Br 0.850 0.885 0.967
Br 0.787 0.009 0.133
Br 0.591 0.180 0.771
Br 0.570 0.334 0.591
Br 0.568 0.663 0.227
Br 0.337 0.758 0.399
Br 0.109 0.095 0.860
Br 0.576 0.695 0.031
Br 0.108 0.256 0.681
Br 0.304 0.337 0.317
Br 0.829 0.673 0.494
Br 0.583 0.146 0.967
Br 0.051 0.746 0.139
Br 0.363 0.408 0.772
Br 0.820 0.095 0.597
Br 0.792 0.433 0.225
Br 0.572 0.516 0.409
Br 0.875 0.331 0.865
Br 0.810 0.456 0.032
Br 0.870 0.496 0.684
Br 0.049 0.594 0.319
Br 0.080 0.419 0.505
Br 0.351 0.384 0.966
Br 0.283 0.509 0.135
Gd has 7 Br at 2.81–3.01 Å; Ho has 6 Br at 2.75–2.80 Å; Sc has 6 Br at 2.61–2.66 Å; Sn has 6 Br at 2.80–3.36 Å (uncounted ones from 3.37).
Volume 30.35 Å³/atom. Energy +0.3 meV/atom.
By those neighbours, the Gd polyhedra share edges with one another and form isolated groups; the Ho polyhedra share edges with one another and form isolated groups; the Sc polyhedra share edges with one another and form isolated groups; the Sn polyhedra share edges with one another and form isolated groups. All the bonds between cations and anions together form sheets.

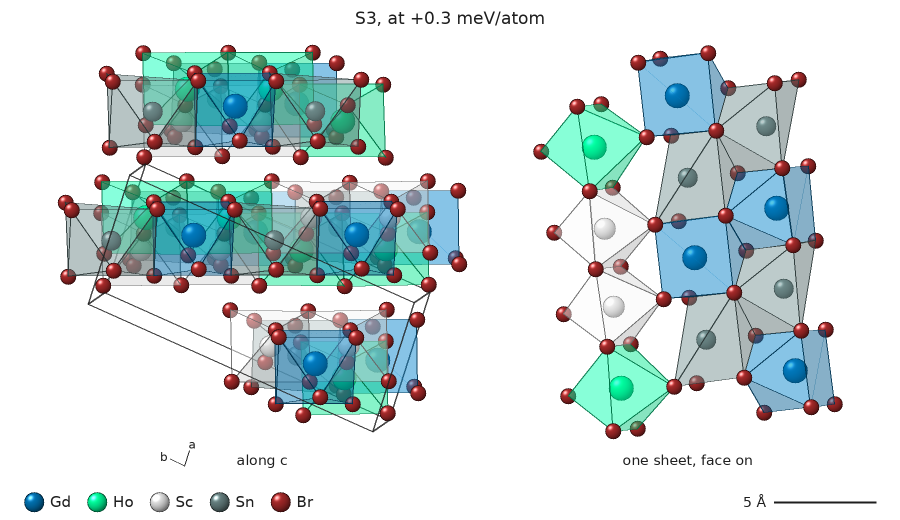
S3, at +0.3 meV/atom, seen along c (left) and as part of one sheet, face on (right), with its conventional cell outlined. Polyhedra are drawn round Gd, Ho, Sc and Sn.

S4, with 30 atoms in the cell that was calculated:
P-1; a 6.679, b 8.020, c 18.021, α 83.6, β 81.8, γ 72.6
Gd 2i 0.476 0.599 0.620
Ho 2i 0.635 0.683 0.135
Sc 2i 0.639 0.183 0.139
Sn 2i 0.485 0.903 0.386
Br 2i 0.230 0.863 0.728
Br 2i 0.083 0.115 0.900
Br 2i 0.776 0.590 0.274
Br 2i 0.793 0.756 0.634
Br 2i 0.728 0.565 0.469
Br 2i 0.634 0.000 0.815
Br 2i 0.496 0.762 0.995
Br 2i 0.264 0.913 0.533
Br 2i 0.207 0.721 0.358
Br 2i 0.091 0.635 0.912
Br 2i 0.644 0.520 0.821
Gd has 7 Br at 2.82–2.99 Å; Ho has 6 Br at 2.75–2.80 Å; Sc has 6 Br at 2.62–2.66 Å; Sn has 6 Br at 2.81–3.35 Å (uncounted ones from 3.40).
Volume 30.31 Å³/atom. Energy +0.3 meV/atom.
By those neighbours, the Gd polyhedra share edges with one another and form isolated groups; no two Ho share an anion; no two Sc share an anion; the Sn polyhedra share edges with one another and form isolated groups. All the bonds between cations and anions together form sheets.

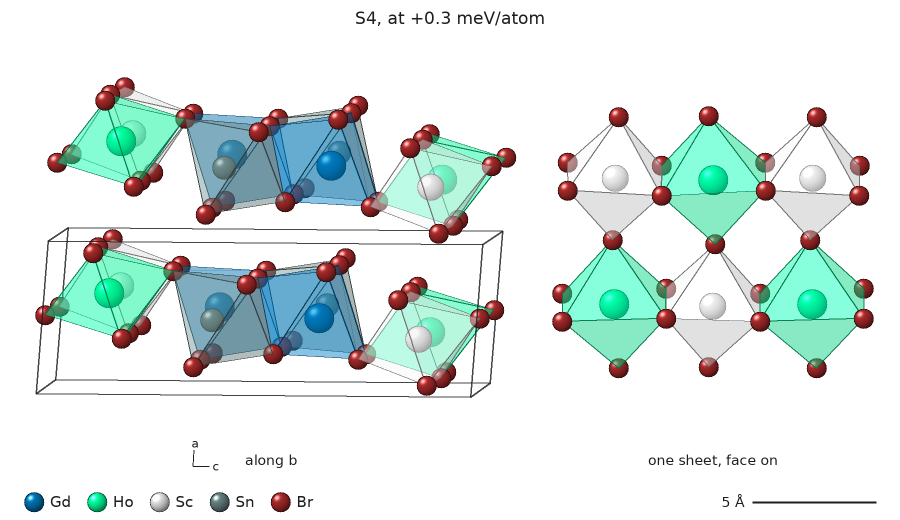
S4, at +0.3 meV/atom, seen along b (left) and as part of one sheet, face on (right), with its conventional cell outlined. Polyhedra are drawn round Gd, Ho, Sc and Sn.

S5, with 60 atoms in the cell that was calculated:
P1; a 8.780, b 11.875, c 18.033, α 88.1, β 80.7, γ 79.2
Gd 0.463 0.946 0.881
Gd 0.528 0.057 0.120
Gd 0.964 0.445 0.882
Gd 0.030 0.556 0.120
Ho 0.555 0.198 0.366
Ho 0.301 0.940 0.365
Ho 0.193 0.562 0.636
Ho 0.939 0.304 0.635
Sc 0.687 0.052 0.639
Sc 0.445 0.811 0.639
Sc 0.049 0.691 0.362
Sc 0.808 0.449 0.362
Sn 0.689 0.206 0.887
Sn 0.305 0.795 0.114
Sn 0.188 0.707 0.887
Sn 0.804 0.296 0.115
Br 0.515 0.753 0.773
Br 0.738 0.838 0.592
Br 0.474 0.252 0.226
Br 0.510 0.429 0.403
Br 0.147 0.948 0.867
Br 0.528 0.266 0.032
Br 0.388 0.030 0.679
Br 0.345 0.714 0.315
Br 0.629 0.125 0.505
Br 0.465 0.736 0.968
Br 0.843 0.055 0.136
Br 0.746 0.979 0.772
Br 0.122 0.632 0.496
Br 0.244 0.024 0.226
Br 0.247 0.166 0.414
Br 0.388 0.184 0.861
Br 0.293 0.026 0.032
Br 0.632 0.269 0.685
Br 0.611 0.968 0.321
Br 0.372 0.869 0.505
Br 0.700 0.975 0.968
Br 0.603 0.818 0.142
Br 0.019 0.249 0.775
Br 0.247 0.335 0.587
Br 0.977 0.749 0.229
Br 0.991 0.909 0.402
Br 0.649 0.447 0.865
Br 0.027 0.766 0.034
Br 0.249 0.478 0.775
Br 0.862 0.232 0.316
Br 0.882 0.533 0.680
Br 0.964 0.236 0.969
Br 0.345 0.554 0.134
Br 0.504 0.592 0.599
Br 0.984 0.072 0.599
Br 0.747 0.523 0.229
Br 0.757 0.663 0.409
Br 0.889 0.684 0.859
Br 0.792 0.527 0.033
Br 0.149 0.787 0.686
Br 0.106 0.471 0.321
Br 0.866 0.376 0.496
Br 0.200 0.476 0.969
Br 0.105 0.318 0.140
Gd has 7 Br at 2.81–3.00 Å; Ho has 6 Br at 2.75–2.80 Å; Sc has 6 Br at 2.62–2.66 Å; Sn has 6 or 7 Br at 2.81–3.37 Å (uncounted ones from 3.38).
Volume 30.38 Å³/atom. Energy +0.4 meV/atom.
By those neighbours, the Gd polyhedra share edges with one another and form isolated groups; the Ho polyhedra share edges with one another and form isolated groups; the Sc polyhedra share edges with one another and form isolated groups; the Sn polyhedra share edges with one another and form isolated groups. All the bonds between cations and anions together form sheets.

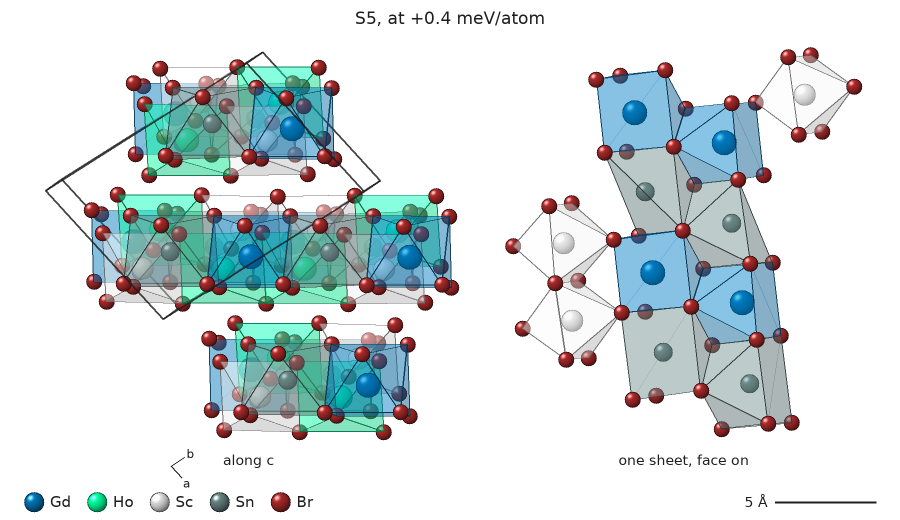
S5, at +0.4 meV/atom, seen along c (left) and as part of one sheet, face on (right), with its conventional cell outlined. Polyhedra are drawn round Gd, Ho, Sc and Sn.

S6, with 60 atoms in the cell that was calculated:
P1; a 8.781, b 11.865, c 18.026, α 88.1, β 80.8, γ 79.2
Gd 0.296 0.616 0.147
Gd 0.113 0.480 0.387
Gd 0.795 0.115 0.147
Gd 0.611 0.981 0.386
Ho 0.020 0.225 0.901
Ho 0.276 0.485 0.901
Ho 0.380 0.864 0.632
Ho 0.639 0.119 0.632
Sc 0.888 0.372 0.627
Sc 0.130 0.613 0.627
Sc 0.526 0.731 0.906
Sc 0.770 0.976 0.906
Sn 0.883 0.213 0.380
Sn 0.025 0.382 0.153
Sn 0.385 0.712 0.380
Sn 0.522 0.884 0.153
Br 0.201 0.551 0.762
Br 0.837 0.587 0.674
Br 0.035 0.145 0.234
Br 0.924 0.977 0.408
Br 0.064 0.997 0.856
Br 0.079 0.147 0.041
Br 0.186 0.394 0.586
Br 0.115 0.687 0.299
Br 0.830 0.445 0.495
Br 0.226 0.713 0.947
Br 0.722 0.355 0.131
Br 0.950 0.301 0.762
Br 0.070 0.831 0.669
Br 0.293 0.409 0.235
Br 0.188 0.240 0.401
Br 0.821 0.757 0.867
Br 0.355 0.422 0.041
Br 0.945 0.155 0.583
Br 0.873 0.451 0.299
Br 0.059 0.673 0.495
Br 0.969 0.451 0.950
Br 0.984 0.619 0.125
Br 0.704 0.043 0.771
Br 0.329 0.092 0.679
Br 0.537 0.645 0.233
Br 0.427 0.475 0.406
Br 0.584 0.517 0.857
Br 0.579 0.654 0.039
Br 0.691 0.890 0.587
Br 0.615 0.187 0.297
Br 0.326 0.946 0.492
Br 0.710 0.196 0.946
Br 0.218 0.856 0.133
Br 0.458 0.798 0.771
Br 0.592 0.351 0.669
Br 0.793 0.908 0.235
Br 0.688 0.740 0.402
Br 0.330 0.254 0.861
Br 0.846 0.921 0.038
Br 0.426 0.638 0.582
Br 0.372 0.950 0.299
Br 0.555 0.176 0.493
Br 0.475 0.948 0.951
Br 0.480 0.121 0.127
Gd has 7 Br at 2.81–3.00 Å; Ho has 6 Br at 2.75–2.80 Å; Sc has 6 Br at 2.61–2.66 Å; Sn has 6 Br at 2.80–3.36 Å (uncounted ones from 3.37).
Volume 30.36 Å³/atom. Energy +0.4 meV/atom.
By those neighbours, the Gd polyhedra share edges with one another and form isolated groups; the Ho polyhedra share edges with one another and form isolated groups; the Sc polyhedra share edges with one another and form isolated groups; the Sn polyhedra share edges with one another and form isolated groups. All the bonds between cations and anions together form sheets.

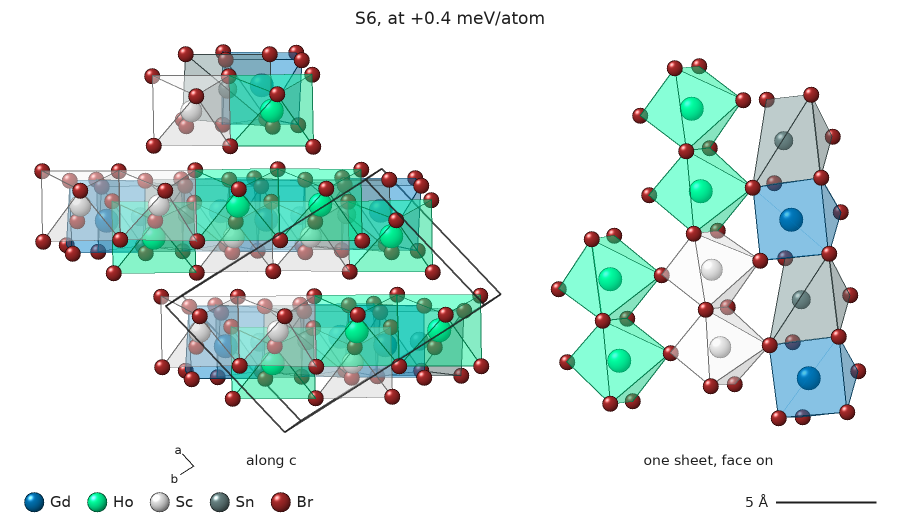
S6, at +0.4 meV/atom, seen along c (left) and as part of one sheet, face on (right), with its conventional cell outlined. Polyhedra are drawn round Gd, Ho, Sc and Sn.

S7, with 60 atoms in the cell that was calculated:
P-1; a 6.685, b 15.418, c 18.043, α 81.5, β 85.7, γ 82.9
Gd 2i 0.566 0.456 0.381
Gd 2i 0.068 0.955 0.381
Ho 2i 0.243 0.620 0.866
Ho 2i 0.015 0.121 0.135
Sc 2i 0.509 0.627 0.139
Sc 2i 0.735 0.128 0.860
Sn 2i 0.287 0.699 0.386
Sn 2i 0.788 0.199 0.386
Br 2i 0.884 0.387 0.274
Br 2i 0.858 0.550 0.089
Br 2i 0.868 0.710 0.902
Br 2i 0.406 0.300 0.365
Br 2i 0.120 0.649 0.532
Br 2i 0.387 0.468 0.179
Br 2i 0.841 0.289 0.815
Br 2i 0.369 0.630 0.006
Br 2i 0.654 0.616 0.272
Br 2i 0.169 0.538 0.360
Br 2i 0.359 0.411 0.532
Br 2i 0.385 0.883 0.272
Br 2i 0.380 0.030 0.090
Br 2i 0.381 0.212 0.900
Br 2i 0.905 0.798 0.366
Br 2i 0.617 0.148 0.532
Br 2i 0.905 0.951 0.180
Br 2i 0.350 0.790 0.816
Br 2i 0.870 0.130 0.994
Br 2i 0.164 0.112 0.274
Br 2i 0.673 0.037 0.358
Br 2i 0.861 0.911 0.531
Gd has 7 Br at 2.82–3.01 Å; Ho has 6 Br at 2.75–2.80 Å; Sc has 6 Br at 2.61–2.66 Å; Sn has 6 or 7 Br at 2.80–3.37 Å (uncounted ones from 3.39).
Volume 30.37 Å³/atom. Energy +0.5 meV/atom.
By those neighbours, the Gd polyhedra share edges with one another and form isolated groups; the Ho polyhedra share edges with one another and form isolated groups; the Sc polyhedra share edges with one another and form isolated groups; the Sn polyhedra share edges with one another and form isolated groups. All the bonds between cations and anions together form sheets.

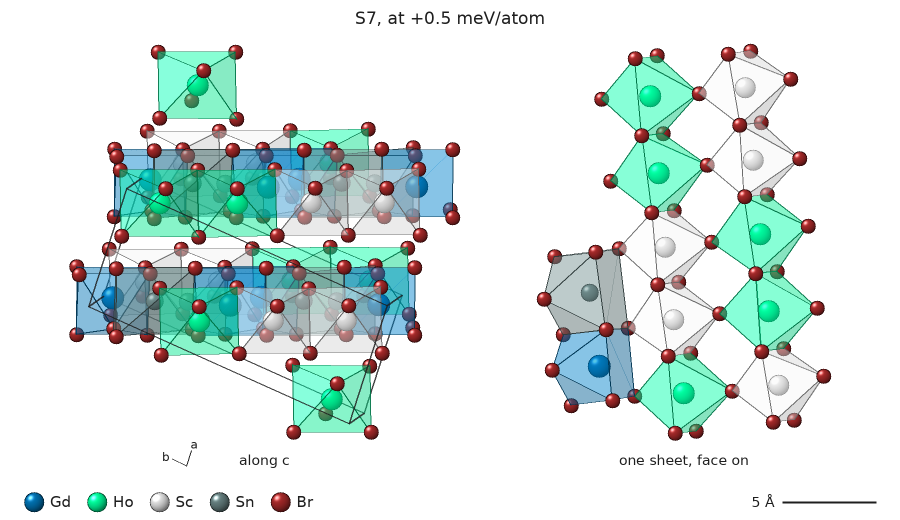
S7, at +0.5 meV/atom, seen along c (left) and as part of one sheet, face on (right), with its conventional cell outlined. Polyhedra are drawn round Gd, Ho, Sc and Sn.

S8, with 60 atoms in the cell that was calculated:
P1; a 6.684, b 15.416, c 18.045, α 93.1, β 98.1, γ 97.1
Gd 0.099 0.075 0.619
Gd 0.403 0.426 0.380
Gd 0.596 0.574 0.619
Gd 0.905 0.926 0.379
Ho 0.143 0.281 0.134
Ho 0.108 0.971 0.865
Ho 0.401 0.537 0.134
Ho 0.847 0.713 0.865
Sc 0.599 0.464 0.860
Sc 0.892 0.031 0.139
Sc 0.355 0.219 0.860
Sc 0.652 0.789 0.139
Sn 0.316 0.330 0.613
Sn 0.186 0.171 0.386
Sn 0.817 0.830 0.612
Sn 0.684 0.671 0.386
Br 0.442 0.175 0.727
Br 0.484 0.074 0.909
Br 0.058 0.328 0.274
Br 0.763 0.179 0.098
Br 0.939 0.235 0.633
Br 0.111 0.344 0.467
Br 0.986 0.130 0.819
Br 0.257 0.123 0.183
Br 0.249 0.252 0.993
Br 0.392 0.157 0.532
Br 0.561 0.266 0.364
Br 0.711 0.442 0.728
Br 0.717 0.313 0.900
Br 0.786 0.057 0.271
Br 0.020 0.439 0.089
Br 0.203 0.497 0.639
Br 0.853 0.081 0.467
Br 0.237 0.369 0.814
Br 0.527 0.379 0.178
Br 0.495 0.498 0.993
Br 0.650 0.419 0.531
Br 0.297 0.003 0.359
Br 0.941 0.670 0.725
Br 0.962 0.553 0.909
Br 0.560 0.829 0.271
Br 0.285 0.699 0.097
Br 0.441 0.735 0.634
Br 0.611 0.845 0.467
Br 0.467 0.613 0.819
Br 0.776 0.641 0.183
Br 0.751 0.751 0.005
Br 0.889 0.657 0.531
Br 0.062 0.766 0.365
Br 0.221 0.945 0.725
Br 0.230 0.811 0.903
Br 0.283 0.559 0.274
Br 0.533 0.937 0.091
Br 0.708 0.998 0.641
Br 0.352 0.582 0.468
Br 0.729 0.871 0.816
Br 0.018 0.881 0.181
Br 0.000 0.002 0.005
Br 0.148 0.919 0.531
Br 0.794 0.503 0.358
Gd has 7 Br at 2.82–3.01 Å; Ho has 6 Br at 2.75–2.80 Å; Sc has 6 Br at 2.61–2.66 Å; Sn has 6 or 7 Br at 2.81–3.38 Å (uncounted ones from 3.38).
Volume 30.37 Å³/atom. Energy +0.5 meV/atom.
By those neighbours, the Gd polyhedra share edges with one another and form isolated groups; the Ho polyhedra share edges with one another and form isolated groups; the Sc polyhedra share edges with one another and form isolated groups; the Sn polyhedra share edges with one another and form isolated groups. All the bonds between cations and anions together form sheets.

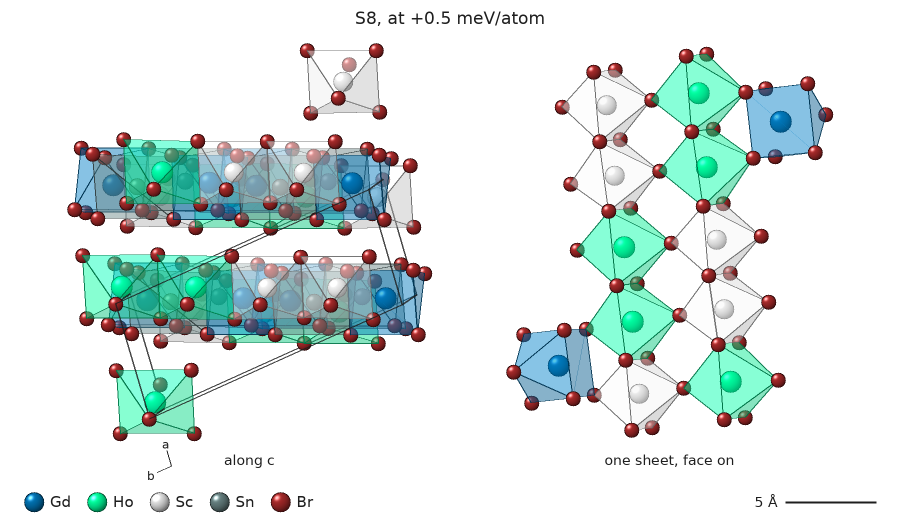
S8, at +0.5 meV/atom, seen along c (left) and as part of one sheet, face on (right), with its conventional cell outlined. Polyhedra are drawn round Gd, Ho, Sc and Sn.

S9, with 60 atoms in the cell that was calculated:
P-1; a 6.684, b 15.426, c 18.034, α 81.5, β 85.7, γ 82.9
Gd 2i 0.192 0.831 0.878
Gd 2i 0.303 0.671 0.118
Ho 2i 0.110 0.754 0.365
Ho 2i 0.359 0.496 0.362
Sc 2i 0.138 0.995 0.635
Sc 2i 0.383 0.755 0.638
Sn 2i 0.907 0.077 0.887
Sn 2i 0.592 0.422 0.114
Br 2i 0.510 0.762 0.771
Br 2i 0.488 0.914 0.591
Br 2i 0.985 0.742 0.225
Br 2i 0.741 0.846 0.403
Br 2i 0.030 0.675 0.859
Br 2i 0.729 0.035 0.034
Br 2i 0.025 0.836 0.679
Br 2i 0.725 0.406 0.315
Br 2i 0.252 0.750 0.505
Br 2i 0.502 0.726 0.967
Br 2i 0.468 0.825 0.140
Br 2i 0.275 0.989 0.770
Br 2i 0.740 0.676 0.598
Br 2i 0.207 0.512 0.223
Br 2i 0.996 0.586 0.411
Br 2i 0.793 0.912 0.865
Br 2i 0.996 0.776 0.030
Br 2i 0.786 0.075 0.682
Br 2i 0.480 0.665 0.320
Br 1h 0.500 0.500 0.500
Br 2i 0.700 0.588 0.135
Br 2i 0.231 0.536 0.031
Br 1b 0.000 0.000 0.500
Gd has 7 Br at 2.81–2.99 Å; Ho has 6 Br at 2.74–2.80 Å; Sc has 6 Br at 2.61–2.67 Å; Sn has 6 Br at 2.80–3.37 Å (uncounted ones from 3.40).
Volume 30.36 Å³/atom. Energy +0.6 meV/atom.
By those neighbours, the Gd polyhedra share edges with one another and form isolated groups; the Ho polyhedra share corners and edges with one another and form isolated groups; the Sc polyhedra share corners and edges with one another and form isolated groups; the Sn polyhedra share edges with one another and form isolated groups. All the bonds between cations and anions together form sheets.

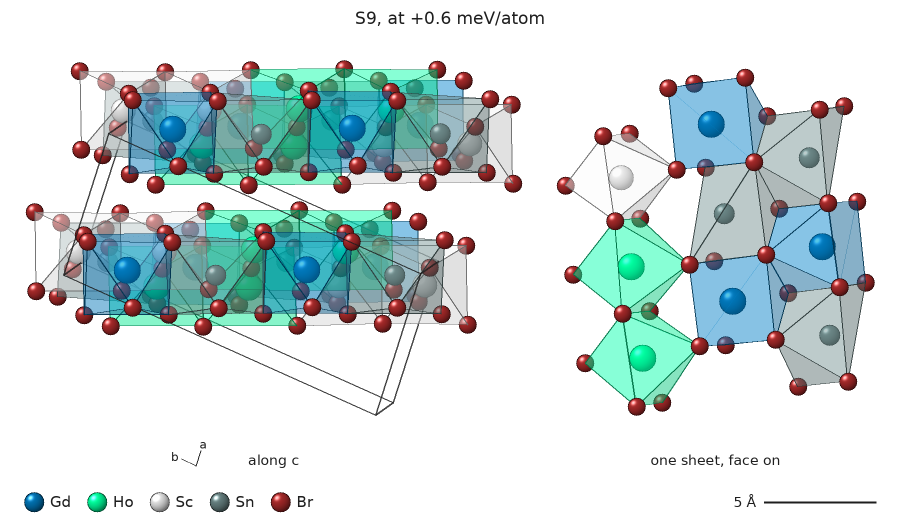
S9, at +0.6 meV/atom, seen along c (left) and as part of one sheet, face on (right), with its conventional cell outlined. Polyhedra are drawn round Gd, Ho, Sc and Sn.

S10, with 60 atoms in the cell that was calculated:
P1; a 6.683, b 15.419, c 18.044, α 93.2, β 98.0, γ 97.1
Gd 0.222 0.699 0.619
Gd 0.276 0.798 0.379
Gd 0.726 0.201 0.619
Gd 0.777 0.300 0.382
Ho 0.471 0.836 0.865
Ho 0.513 0.156 0.138
Ho 0.778 0.412 0.135
Ho 0.739 0.094 0.861
Sc 0.032 0.662 0.135
Sc 0.266 0.904 0.139
Sc 0.221 0.589 0.864
Sc 0.980 0.344 0.861
Sn 0.066 0.549 0.386
Sn 0.436 0.950 0.612
Sn 0.563 0.048 0.386
Sn 0.935 0.452 0.615
Br 0.329 0.567 0.730
Br 0.857 0.933 0.902
Br 0.939 0.701 0.269
Br 0.663 0.573 0.098
Br 0.827 0.622 0.634
Br 0.989 0.717 0.467
Br 0.861 0.494 0.816
Br 0.628 0.998 0.186
Br 0.122 0.620 0.000
Br 0.280 0.543 0.533
Br 0.438 0.639 0.360
Br 0.566 0.793 0.726
Br 0.584 0.677 0.911
Br 0.158 0.929 0.272
Br 0.910 0.810 0.090
Br 0.066 0.859 0.640
Br 0.221 0.955 0.467
Br 0.088 0.737 0.823
Br 0.396 0.755 0.178
Br 0.381 0.879 0.006
Br 0.509 0.782 0.531
Br 0.670 0.877 0.365
Br 0.852 0.068 0.722
Br 0.343 0.438 0.900
Br 0.426 0.206 0.277
Br 0.135 0.053 0.100
Br 0.334 0.122 0.636
Br 0.491 0.217 0.470
Br 0.358 0.994 0.814
Br 0.155 0.514 0.182
Br 0.621 0.120 0.999
Br 0.777 0.043 0.531
Br 0.932 0.139 0.358
Br 0.070 0.300 0.728
Br 0.110 0.198 0.909
Br 0.664 0.433 0.275
Br 0.398 0.314 0.089
Br 0.565 0.361 0.640
Br 0.724 0.457 0.468
Br 0.613 0.252 0.819
Br 0.901 0.253 0.179
Br 0.876 0.379 0.993
Br 0.014 0.283 0.532
Br 0.171 0.378 0.365
Gd has 7 Br at 2.81–3.01 Å; Ho has 6 Br at 2.74–2.81 Å; Sc has 6 Br at 2.61–2.67 Å; Sn has 6 or 7 Br at 2.80–3.37 Å (uncounted ones from 3.37).
Volume 30.37 Å³/atom. Energy +0.7 meV/atom.
By those neighbours, the Gd polyhedra share edges with one another and form isolated groups; the Ho polyhedra share corners and edges with one another and form isolated groups; the Sc polyhedra share corners and edges with one another and form isolated groups; the Sn polyhedra share edges with one another and form isolated groups. All the bonds between cations and anions together form sheets.

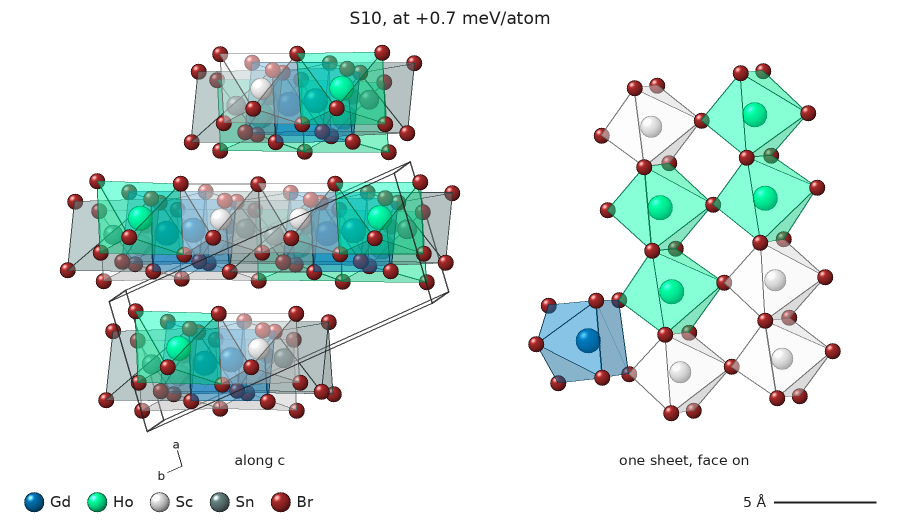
S10, at +0.7 meV/atom, seen along c (left) and as part of one sheet, face on (right), with its conventional cell outlined. Polyhedra are drawn round Gd, Ho, Sc and Sn.

S11, with 60 atoms in the cell that was calculated:
P1; a 6.682, b 15.424, c 18.026, α 93.1, β 98.1, γ 97.1
Gd 0.227 0.699 0.619
Gd 0.277 0.799 0.381
Gd 0.727 0.200 0.620
Gd 0.779 0.299 0.379
Ho 0.020 0.655 0.134
Ho 0.486 0.840 0.862
Ho 0.275 0.914 0.139
Ho 0.978 0.341 0.865
Sc 0.234 0.591 0.861
Sc 0.534 0.162 0.135
Sc 0.770 0.405 0.139
Sc 0.731 0.093 0.865
Sn 0.066 0.548 0.386
Sn 0.441 0.951 0.615
Sn 0.568 0.049 0.387
Sn 0.939 0.450 0.613
Br 0.341 0.567 0.728
Br 0.863 0.944 0.902
Br 0.931 0.703 0.274
Br 0.639 0.553 0.099
Br 0.832 0.621 0.634
Br 0.991 0.717 0.469
Br 0.869 0.500 0.815
Br 0.655 0.014 0.184
Br 0.126 0.619 0.995
Br 0.281 0.542 0.533
Br 0.434 0.639 0.359
Br 0.580 0.793 0.724
Br 0.595 0.681 0.911
Br 0.156 0.934 0.277
Br 0.899 0.813 0.088
Br 0.072 0.859 0.643
Br 0.226 0.956 0.469
Br 0.103 0.739 0.820
Br 0.403 0.754 0.179
Br 0.379 0.880 0.999
Br 0.513 0.782 0.530
Br 0.670 0.878 0.364
Br 0.838 0.069 0.730
Br 0.361 0.442 0.901
Br 0.441 0.202 0.270
Br 0.164 0.075 0.099
Br 0.332 0.121 0.634
Br 0.491 0.217 0.468
Br 0.371 0.000 0.816
Br 0.133 0.497 0.185
Br 0.627 0.121 0.001
Br 0.782 0.043 0.534
Br 0.939 0.139 0.361
Br 0.072 0.295 0.726
Br 0.093 0.183 0.912
Br 0.662 0.430 0.272
Br 0.413 0.310 0.090
Br 0.569 0.359 0.642
Br 0.723 0.455 0.467
Br 0.596 0.240 0.823
Br 0.899 0.255 0.179
Br 0.881 0.379 0.006
Br 0.012 0.282 0.531
Br 0.173 0.377 0.365
Gd has 7 Br at 2.81–3.00 Å; Ho has 6 Br at 2.73–2.81 Å; Sc has 6 Br at 2.61–2.67 Å; Sn has 6 Br at 2.80–3.36 Å (uncounted ones from 3.40).
Volume 30.34 Å³/atom. Energy +0.8 meV/atom.
By those neighbours, the Gd polyhedra share edges with one another and form isolated groups; the Ho polyhedra share corners and edges with one another and form isolated groups; the Sc polyhedra share corners and edges with one another and form isolated groups; the Sn polyhedra share edges with one another and form isolated groups. All the bonds between cations and anions together form sheets.

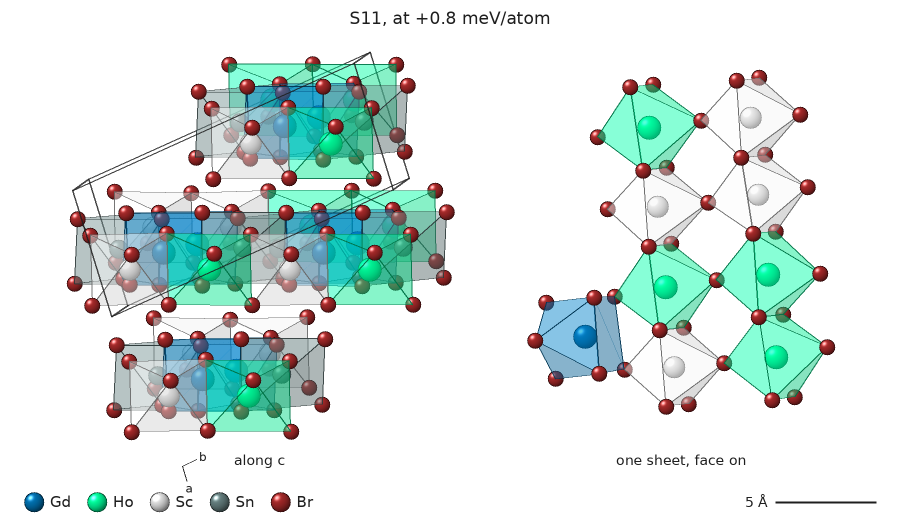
S11, at +0.8 meV/atom, seen along c (left) and as part of one sheet, face on (right), with its conventional cell outlined. Polyhedra are drawn round Gd, Ho, Sc and Sn.

S12, with 30 atoms in the cell that was calculated:
P-1; a 6.677, b 8.020, c 18.028, α 96.4, β 94.4, γ 107.3
Gd 2i 0.477 0.589 0.881
Ho 2i 0.638 0.250 0.365
Sc 2i 0.361 0.253 0.639
Sn 2i 0.513 0.102 0.886
Br 2i 0.226 0.728 0.775
Br 2i 0.091 0.408 0.588
Br 2i 0.917 0.064 0.401
Br 2i 0.794 0.901 0.864
Br 2i 0.732 0.202 0.032
Br 2i 0.643 0.570 0.678
Br 2i 0.367 0.909 0.315
Br 2i 0.496 0.240 0.505
Br 2i 0.229 0.273 0.771
Br 2i 0.792 0.425 0.861
Br 2i 0.730 0.679 0.032
Gd has 7 Br at 2.82–3.00 Å; Ho has 6 Br at 2.75–2.80 Å; Sc has 6 Br at 2.62–2.66 Å; Sn has 7 Br at 2.81–3.37 Å.
Volume 30.33 Å³/atom. Energy +0.8 meV/atom.
By those neighbours, the Gd polyhedra share edges with one another and form isolated groups; no two Ho share an anion; no two Sc share an anion; the Sn polyhedra share edges with one another and form isolated groups. All the bonds between cations and anions together form sheets.

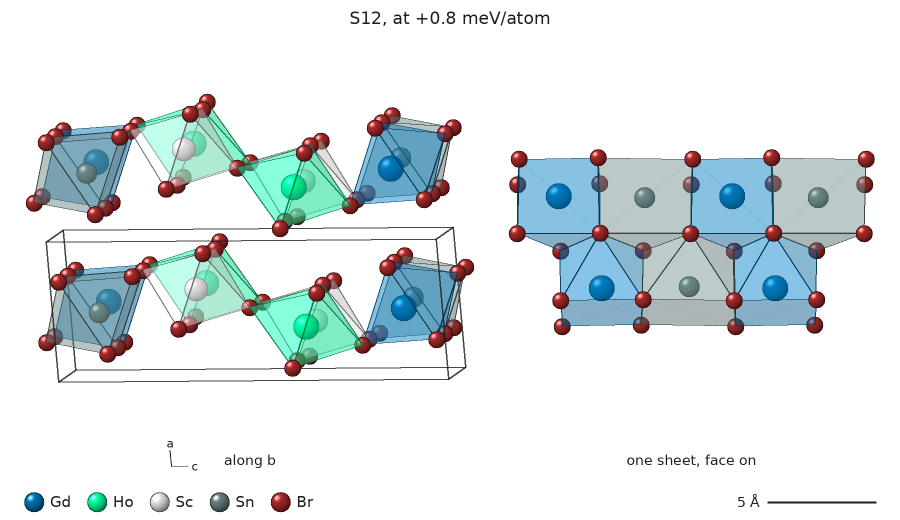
S12, at +0.8 meV/atom, seen along b (left) and as part of one sheet, face on (right), with its conventional cell outlined. Polyhedra are drawn round Gd, Ho, Sc and Sn.

S13, with 60 atoms in the cell that was calculated:
P1; a 6.689, b 15.421, c 18.042, α 81.4, β 85.7, γ 82.9
Gd 0.819 0.706 0.882
Gd 0.684 0.793 0.119
Gd 0.314 0.207 0.879
Gd 0.180 0.296 0.119
Ho 0.485 0.870 0.362
Ho 0.760 0.879 0.639
Ho 0.016 0.622 0.634
Ho 0.233 0.130 0.365
Sc 0.741 0.622 0.361
Sc 0.990 0.378 0.364
Sc 0.261 0.371 0.635
Sc 0.505 0.131 0.639
Sn 0.538 0.950 0.886
Sn 0.963 0.550 0.115
Sn 0.035 0.449 0.886
Sn 0.460 0.052 0.113
Br 0.137 0.634 0.774
Br 0.124 0.792 0.587
Br 0.358 0.862 0.223
Br 0.114 0.961 0.402
Br 0.656 0.550 0.865
Br 0.370 0.899 0.031
Br 0.644 0.709 0.679
Br 0.093 0.539 0.316
Br 0.618 0.880 0.500
Br 0.132 0.601 0.968
Br 0.840 0.951 0.135
Br 0.919 0.864 0.776
Br 0.385 0.529 0.597
Br 0.597 0.633 0.228
Br 0.390 0.698 0.410
Br 0.425 0.789 0.858
Br 0.609 0.660 0.032
Br 0.396 0.970 0.686
Br 0.858 0.782 0.320
Br 0.879 0.620 0.494
Br 0.890 0.839 0.969
Br 0.081 0.711 0.140
Br 0.630 0.138 0.771
Br 0.610 0.290 0.590
Br 0.870 0.368 0.230
Br 0.634 0.461 0.401
Br 0.155 0.050 0.866
Br 0.865 0.398 0.033
Br 0.147 0.211 0.678
Br 0.594 0.040 0.314
Br 0.121 0.379 0.500
Br 0.630 0.103 0.967
Br 0.345 0.452 0.134
Br 0.399 0.365 0.769
Br 0.863 0.051 0.599
Br 0.084 0.139 0.226
Br 0.871 0.221 0.411
Br 0.916 0.288 0.860
Br 0.109 0.162 0.031
Br 0.910 0.452 0.682
Br 0.347 0.299 0.322
Br 0.378 0.122 0.505
Br 0.389 0.340 0.967
Br 0.575 0.213 0.141
Gd has 7 Br at 2.82–3.01 Å; Ho has 6 Br at 2.74–2.81 Å; Sc has 6 Br at 2.62–2.66 Å; Sn has 5 or 7 Br at 2.80–3.36 Å (uncounted ones from 3.37).
Volume 30.38 Å³/atom. Energy +0.8 meV/atom.
By those neighbours, the Gd polyhedra share edges with one another and form isolated groups; the Ho polyhedra share corners and edges with one another and form isolated groups; the Sc polyhedra share corners and edges with one another and form isolated groups; the Sn polyhedra share edges with one another and form isolated groups. All the bonds between cations and anions together form sheets.

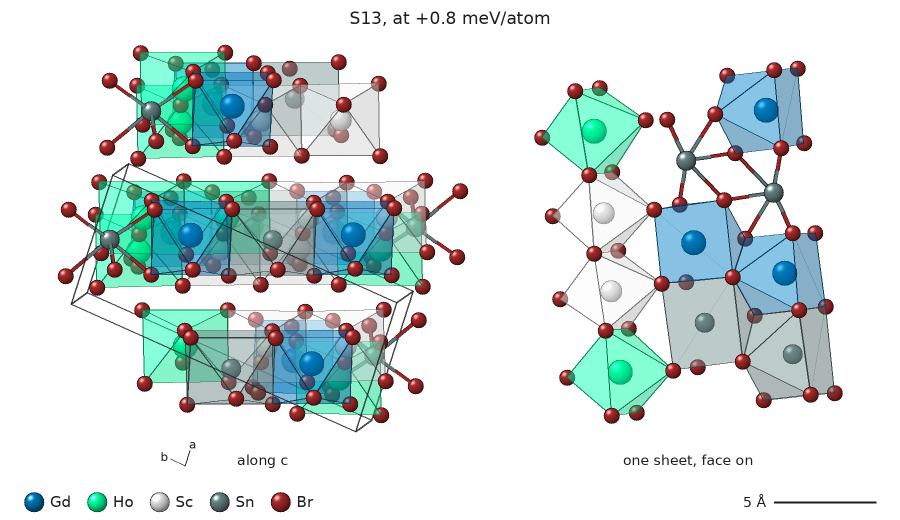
S13, at +0.8 meV/atom, seen along c (left) and as part of one sheet, face on (right), with its conventional cell outlined. Polyhedra are drawn round Gd, Ho, Sc and Sn where four to nine neighbours enclose it.

S14, with 30 atoms in the cell that was calculated:
P1; a 6.681, b 8.016, c 18.025, α 96.4, β 94.3, γ 107.4
Gd 0.623 0.506 0.121
Gd 0.671 0.824 0.360
Ho 0.512 0.666 0.876
Ho 0.785 0.165 0.605
Sc 0.785 0.668 0.601
Sc 0.507 0.169 0.879
Sn 0.632 0.320 0.353
Sn 0.662 0.011 0.126
Br 0.377 0.188 0.012
Br 0.231 0.850 0.840
Br 0.917 0.683 0.469
Br 0.060 0.508 0.644
Br 0.940 0.343 0.106
Br 0.876 0.616 0.272
Br 0.780 0.008 0.925
Br 0.512 0.347 0.556
Br 0.648 0.664 0.735
Br 0.411 0.235 0.207
Br 0.352 0.514 0.379
Br 0.371 0.643 0.015
Br 0.236 0.325 0.830
Br 0.923 0.143 0.465
Br 0.059 0.983 0.649
Br 0.940 0.814 0.098
Br 0.881 0.093 0.272
Br 0.790 0.485 0.919
Br 0.506 0.825 0.559
Br 0.641 0.160 0.745
Br 0.420 0.716 0.210
Br 0.356 0.989 0.377
Gd has 7 Br at 2.82–2.99 Å; Ho has 6 Br at 2.75–2.80 Å; Sc has 6 Br at 2.62–2.66 Å; Sn has 6 Br at 2.80–3.35 Å (uncounted ones from 3.40).
Volume 30.33 Å³/atom. Energy +0.9 meV/atom.

S15, with 60 atoms in the cell that was calculated:
P1; a 6.684, b 15.425, c 18.026, α 93.1, β 98.1, γ 97.1
Gd 0.227 0.701 0.620
Gd 0.279 0.801 0.381
Gd 0.725 0.199 0.619
Gd 0.775 0.298 0.381
Ho 0.029 0.664 0.134
Ho 0.479 0.842 0.865
Ho 0.982 0.340 0.862
Ho 0.762 0.406 0.139
Sc 0.278 0.913 0.139
Sc 0.235 0.592 0.861
Sc 0.525 0.155 0.136
Sc 0.729 0.093 0.865
Sn 0.064 0.549 0.387
Sn 0.439 0.951 0.614
Sn 0.567 0.049 0.386
Sn 0.940 0.451 0.614
Br 0.343 0.569 0.728
Br 0.860 0.943 0.902
Br 0.933 0.707 0.274
Br 0.643 0.566 0.099
Br 0.833 0.622 0.634
Br 0.993 0.718 0.469
Br 0.872 0.500 0.813
Br 0.642 0.007 0.184
Br 0.124 0.620 0.995
Br 0.281 0.543 0.533
Br 0.434 0.640 0.359
Br 0.574 0.796 0.726
Br 0.594 0.683 0.912
Br 0.169 0.935 0.272
Br 0.916 0.823 0.089
Br 0.070 0.860 0.642
Br 0.223 0.956 0.467
Br 0.099 0.740 0.821
Br 0.410 0.764 0.179
Br 0.382 0.881 0.005
Br 0.513 0.783 0.531
Br 0.674 0.878 0.366
Br 0.833 0.068 0.730
Br 0.362 0.443 0.900
Br 0.436 0.199 0.270
Br 0.160 0.063 0.100
Br 0.330 0.121 0.634
Br 0.488 0.217 0.468
Br 0.366 0.001 0.817
Br 0.142 0.506 0.186
Br 0.626 0.120 0.001
Br 0.781 0.043 0.534
Br 0.938 0.139 0.360
Br 0.076 0.293 0.724
Br 0.091 0.182 0.912
Br 0.649 0.431 0.277
Br 0.393 0.301 0.089
Br 0.571 0.359 0.643
Br 0.724 0.456 0.469
Br 0.597 0.241 0.823
Br 0.891 0.247 0.179
Br 0.881 0.381 0.000
Br 0.010 0.282 0.531
Br 0.167 0.377 0.364
Gd has 7 Br at 2.81–3.01 Å; Ho has 6 Br at 2.73–2.80 Å; Sc has 6 Br at 2.62–2.67 Å; Sn has 5 or 6 Br at 2.80–3.36 Å (uncounted ones from 3.36).
Volume 30.35 Å³/atom. Energy +0.9 meV/atom.

S16, with 60 atoms in the cell that was calculated:
P1; a 8.775, b 11.876, c 18.022, α 98.9, β 90.4, γ 100.8
Gd 0.071 0.469 0.622
Gd 0.946 0.545 0.383
Gd 0.569 0.969 0.623
Gd 0.446 0.044 0.383
Ho 0.029 0.346 0.141
Ho 0.982 0.669 0.868
Ho 0.245 0.414 0.864
Ho 0.532 0.847 0.137
Sc 0.780 0.595 0.142
Sc 0.488 0.160 0.867
Sc 0.284 0.096 0.138
Sc 0.733 0.920 0.864
Sn 0.216 0.311 0.388
Sn 0.800 0.701 0.616
Sn 0.717 0.813 0.389
Sn 0.300 0.199 0.616
Br 0.334 0.463 0.725
Br 0.020 0.910 0.903
Br 0.911 0.321 0.279
Br 0.994 0.105 0.101
Br 0.992 0.233 0.639
Br 0.926 0.360 0.472
Br 0.207 0.174 0.818
Br 0.824 0.823 0.187
Br 0.136 0.375 0.002
Br 0.331 0.416 0.533
Br 0.263 0.541 0.360
Br 0.101 0.691 0.728
Br 0.280 0.652 0.916
Br 0.691 0.554 0.275
Br 0.735 0.369 0.093
Br 0.752 0.471 0.644
Br 0.684 0.596 0.470
Br 0.942 0.428 0.822
Br 0.069 0.587 0.182
Br 0.874 0.634 0.007
Br 0.091 0.653 0.533
Br 0.026 0.781 0.368
Br 0.824 0.961 0.731
Br 0.542 0.389 0.904
Br 0.416 0.823 0.276
Br 0.492 0.605 0.102
Br 0.491 0.733 0.637
Br 0.427 0.861 0.471
Br 0.689 0.692 0.818
Br 0.326 0.323 0.187
Br 0.642 0.879 0.998
Br 0.832 0.919 0.536
Br 0.765 0.043 0.361
Br 0.594 0.186 0.733
Br 0.770 0.146 0.913
Br 0.196 0.054 0.272
Br 0.237 0.870 0.090
Br 0.250 0.968 0.642
Br 0.184 0.095 0.469
Br 0.444 0.931 0.825
Br 0.572 0.088 0.179
Br 0.379 0.134 0.002
Br 0.590 0.153 0.535
Br 0.526 0.281 0.369
Gd has 7 Br at 2.81–3.01 Å; Ho has 6 Br at 2.73–2.80 Å; Sc has 6 Br at 2.62–2.67 Å; Sn has 6 Br at 2.80–3.36 Å (uncounted ones from 3.40).
Volume 30.35 Å³/atom. Energy +0.9 meV/atom.

S347, with 60 atoms in the cell that was calculated:
P1; a 7.979, b 12.725, c 17.824, α 82.6, β 83.0, γ 90.0
Gd 0.952 0.106 0.231
Gd 0.699 0.607 0.227
Gd 0.516 0.639 0.971
Gd 0.454 0.106 0.230
Ho 0.018 0.637 0.971
Ho 0.772 0.142 0.981
Ho 0.594 0.201 0.732
Ho 0.198 0.609 0.228
Sc 0.091 0.207 0.740
Sc 0.819 0.705 0.742
Sc 0.644 0.033 0.464
Sc 0.379 0.535 0.456
Sn 0.137 0.031 0.478
Sn 0.889 0.543 0.475
Sn 0.272 0.129 0.981
Sn 0.339 0.699 0.722
Br 0.890 0.168 0.398
Br 0.068 0.838 0.690
Br 0.984 0.233 0.074
Br 0.181 0.972 0.324
Br 0.160 0.140 0.614
Br 0.799 0.774 0.882
Br 0.229 0.011 0.137
Br 0.855 0.886 0.500
Br 0.010 0.984 0.969
Br 0.201 0.260 0.237
Br 0.841 0.066 0.786
Br 0.629 0.671 0.394
Br 0.865 0.342 0.689
Br 0.748 0.729 0.067
Br 0.922 0.478 0.322
Br 0.747 0.624 0.627
Br 0.577 0.268 0.877
Br 0.980 0.514 0.135
Br 0.603 0.403 0.503
Br 0.772 0.482 0.976
Br 0.949 0.763 0.231
Br 0.575 0.571 0.817
Br 0.427 0.167 0.403
Br 0.601 0.855 0.714
Br 0.508 0.234 0.074
Br 0.675 0.968 0.324
Br 0.645 0.122 0.591
Br 0.282 0.767 0.876
Br 0.728 0.009 0.138
Br 0.407 0.894 0.513
Br 0.541 0.983 0.968
Br 0.701 0.262 0.236
Br 0.317 0.070 0.795
Br 0.176 0.673 0.383
Br 0.344 0.349 0.707
Br 0.236 0.733 0.064
Br 0.425 0.469 0.315
Br 0.144 0.386 0.483
Br 0.028 0.270 0.878
Br 0.468 0.516 0.131
Br 0.257 0.611 0.574
Br 0.262 0.482 0.968
Br 0.449 0.764 0.222
Br 0.039 0.570 0.801
Gd has 8 Br at 2.82–3.25 Å; Ho has 6 to 8 Br at 2.77–3.23 Å; Sc has 6 Br at 2.52–2.74 Å; Sn has 6 or 7 Br at 2.83–3.26 Å.
Volume 29.68 Å³/atom. Energy +8.1 meV/atom.
By those neighbours, the Gd polyhedra share edges and faces with one another and form isolated groups and chains; the Ho polyhedra share corners and edges with one another and form isolated groups; no two Sc share an anion; no two Sn share an anion. All the bonds between cations and anions together form sheets.

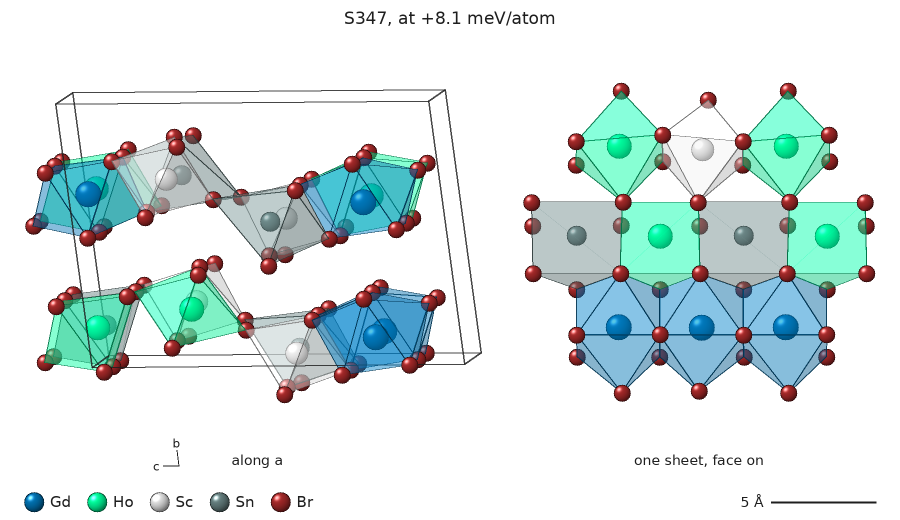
S347, at +8.1 meV/atom, seen along a (left) and as part of one sheet, face on (right), with its conventional cell outlined. Polyhedra are drawn round Gd, Ho, Sc and Sn.

S354, with 30 atoms in the cell that was calculated:
P1; a 6.670, b 7.932, c 17.844, α 83.0, β 80.4, γ 72.8
Gd 0.117 0.140 0.362
Gd 0.193 0.941 0.104
Ho 0.189 0.443 0.104
Ho 0.120 0.638 0.361
Sc 0.973 0.871 0.592
Sc 0.338 0.224 0.875
Sn 0.328 0.719 0.855
Sn 0.990 0.346 0.612
Br 0.453 0.651 0.010
Br 0.610 0.932 0.831
Br 0.842 0.925 0.450
Br 0.671 0.164 0.617
Br 0.879 0.768 0.102
Br 0.935 0.466 0.268
Br 0.068 0.038 0.939
Br 0.246 0.047 0.516
Br 0.130 0.900 0.707
Br 0.374 0.615 0.197
Br 0.431 0.806 0.357
Br 0.470 0.148 0.016
Br 0.636 0.384 0.842
Br 0.861 0.437 0.456
Br 0.709 0.685 0.643
Br 0.878 0.270 0.109
Br 0.940 0.954 0.265
Br 0.064 0.497 0.948
Br 0.247 0.584 0.532
Br 0.184 0.373 0.756
Br 0.370 0.126 0.201
Br 0.431 0.317 0.365
Gd has 8 Br at 2.82–3.14 Å; Ho has 8 Br at 2.77–3.24 Å; Sc has 6 Br at 2.52–2.75 Å; Sn has 6 Br at 2.83–3.14 Å.
Volume 29.55 Å³/atom. Energy +8.3 meV/atom.
By those neighbours, the Gd polyhedra share edges with one another and form isolated groups; the Ho polyhedra share edges with one another and form isolated groups; no two Sc share an anion; no two Sn share an anion. All the bonds between cations and anions together form sheets.

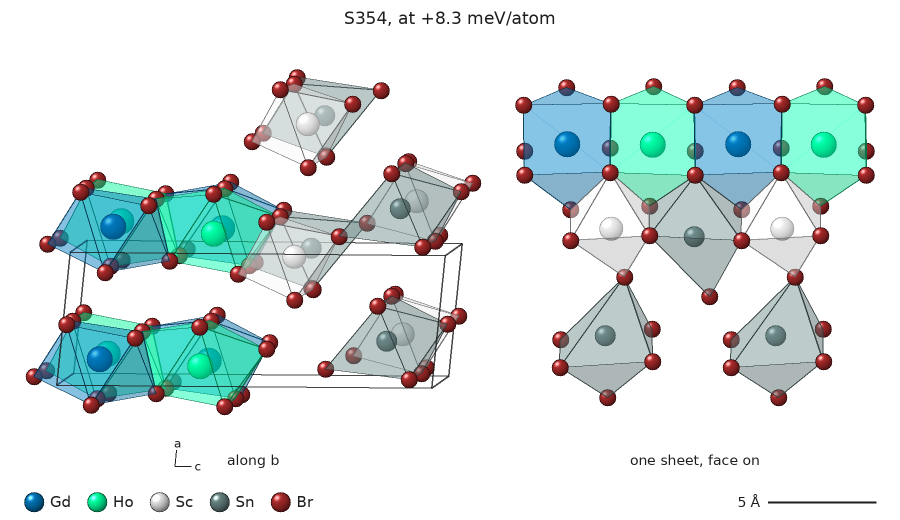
S354, at +8.3 meV/atom, seen along b (left) and as part of one sheet, face on (right), with its conventional cell outlined. Polyhedra are drawn round Gd, Ho, Sc and Sn.

S374, with 30 atoms in the cell that was calculated:
P1; a 7.875, b 8.894, c 12.964, α 87.5, β 90.0, γ 90.0
Gd 0.250 0.702 0.225
Gd 0.998 0.201 0.244
Ho 0.500 0.200 0.246
Ho 0.748 0.702 0.224
Sc 0.247 0.262 0.780
Sc 0.751 0.262 0.780
Sn 0.499 0.695 0.694
Sn 0.999 0.726 0.696
Br 0.252 0.191 0.400
Br 0.243 0.675 0.546
Br 0.502 0.712 0.069
Br 0.502 0.510 0.334
Br 0.502 0.878 0.335
Br 0.252 0.390 0.133
Br 0.253 0.023 0.135
Br 0.499 0.192 0.909
Br 0.245 0.538 0.844
Br 0.499 0.351 0.647
Br 0.254 0.995 0.708
Br 0.746 0.190 0.400
Br 0.755 0.675 0.547
Br 0.996 0.712 0.070
Br 0.996 0.510 0.333
Br 0.996 0.879 0.334
Br 0.746 0.390 0.133
Br 0.746 0.023 0.134
Br 0.999 0.186 0.910
Br 0.753 0.538 0.844
Br 0.999 0.339 0.646
Br 0.744 0.994 0.708
Gd has 8 Br at 2.83–3.06 Å; Ho has 8 Br at 2.79–3.06 Å; Sc has 6 Br at 2.59–2.72 Å; Sn has 6 or 7 Br at 2.78–3.30 Å.
Volume 30.24 Å³/atom. Energy +9.0 meV/atom.
By those neighbours, the Gd polyhedra share edges with one another and form chains; the Ho polyhedra share edges with one another and form chains; the Sc polyhedra share edges with one another and form chains; the Sn polyhedra share faces with one another and form chains. All the bonds between cations and anions together form sheets.

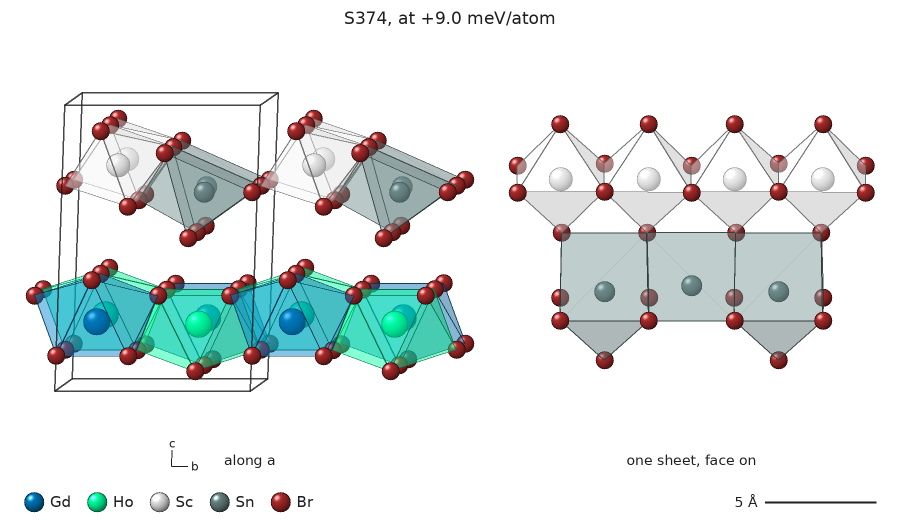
S374, at +9.0 meV/atom, seen along a (left) and as one sheet, face on (right), with its conventional cell outlined. Polyhedra are drawn round Gd, Ho, Sc and Sn.

S382, with 15 atoms in the cell that was calculated:
P1; a 6.975, b 7.221, c 10.607, α 95.0, β 101.0, γ 109.1
Gd 0.404 0.438 0.492
Ho 0.336 0.497 0.090
Sc 0.848 0.195 0.621
Sn 0.331 0.941 0.873
Br 0.096 0.307 0.251
Br 0.100 0.551 0.603
Br 0.566 0.248 0.066
Br 0.602 0.757 0.971
Br 0.630 0.837 0.649
Br 0.595 0.171 0.403
Br 0.115 0.751 0.045
Br 0.053 0.219 0.874
Br 0.626 0.365 0.732
Br 0.621 0.667 0.322
Br 0.109 0.062 0.533
Gd has 7 Br at 2.87–2.96 Å; Ho has 6 Br at 2.75–2.84 Å; Sc has 6 Br at 2.59–2.75 Å; Sn has 4 Br at 2.71–3.22 Å.
Volume 32.61 Å³/atom. Energy +9.5 meV/atom.
By those neighbours, no two Gd share an anion; no two Ho share an anion; no two Sc share an anion; no two Sn share an anion. All the bonds between cations and anions together form a three-dimensional network.

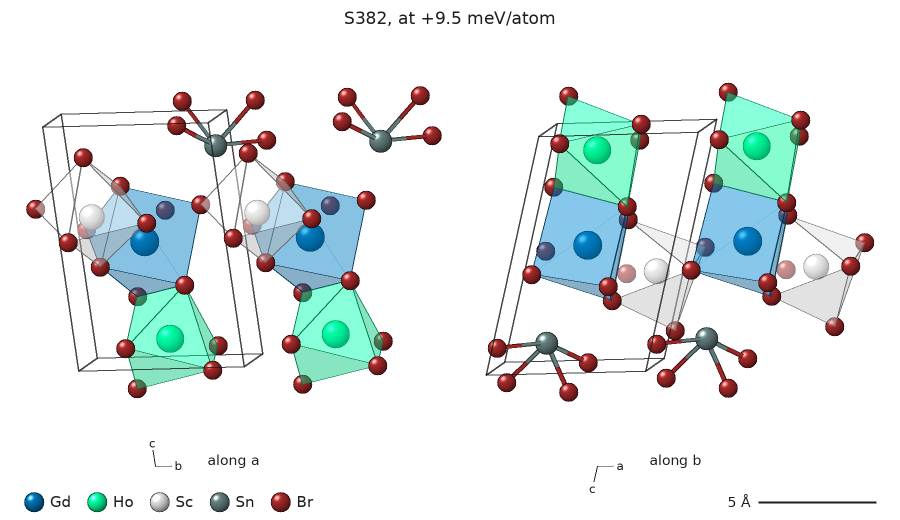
S382, at +9.5 meV/atom, seen along a (left) and along b (right), with its conventional cell outlined. Polyhedra are drawn round Gd, Ho and Sc.

S397, with 30 atoms in the cell that was calculated:
P1; a 7.914, b 11.168, c 12.125, α 93.2, β 109.0, γ 110.7
Gd 0.692 0.283 0.858
Gd 0.450 0.783 0.358
Ho 0.522 0.119 0.165
Ho 0.762 0.618 0.665
Sc 0.267 0.660 0.642
Sc 0.037 0.162 0.143
Sn 0.772 0.725 0.117
Sn 0.068 0.222 0.616
Br 0.411 0.844 0.126
Br 0.560 0.343 0.626
Br 0.575 0.609 0.252
Br 0.288 0.109 0.753
Br 0.079 0.353 0.030
Br 0.304 0.852 0.530
Br 0.127 0.023 0.009
Br 0.905 0.524 0.508
Br 0.373 0.553 0.485
Br 0.666 0.053 0.985
Br 0.812 0.835 0.543
Br 0.565 0.334 0.042
Br 0.595 0.058 0.396
Br 0.858 0.558 0.896
Br 0.393 0.273 0.286
Br 0.164 0.772 0.786
Br 0.632 0.771 0.785
Br 0.923 0.272 0.285
Br 0.253 0.461 0.766
Br 0.975 0.963 0.268
Br 0.822 0.129 0.733
Br 0.041 0.630 0.233
Gd has 7 Br at 2.82–3.05 Å; Ho has 7 Br at 2.83–2.94 Å; Sc has 6 Br at 2.57–2.75 Å; Sn has 3 Br at 2.70–2.75 Å.
Volume 31.00 Å³/atom. Energy +10.0 meV/atom.
By those neighbours, no two Gd share an anion; no two Ho share an anion; no two Sc share an anion; no two Sn share an anion. All the bonds between cations and anions together form sheets.

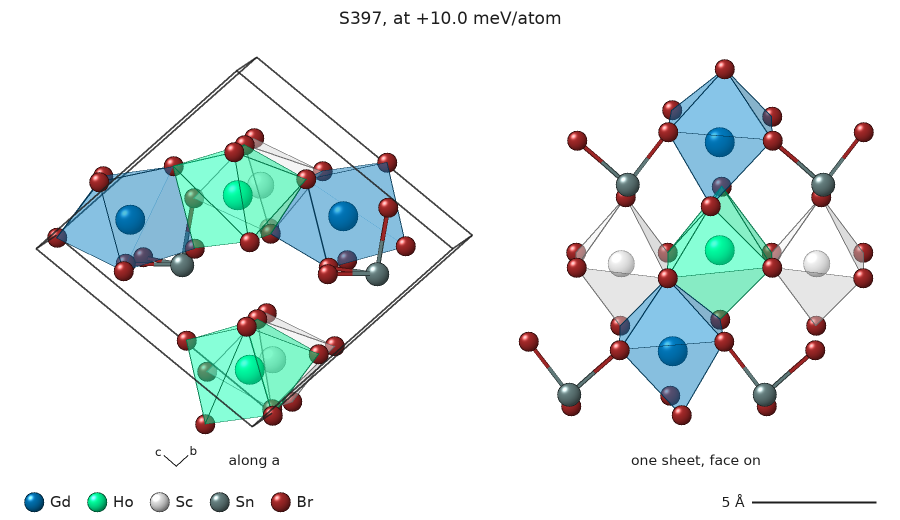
S397, at +10.0 meV/atom, seen along a (left) and as one sheet, face on (right), with its conventional cell outlined. Polyhedra are drawn round Gd, Ho and Sc.

S457, with 30 atoms in the cell that was calculated:
P1; a 7.925, b 8.667, c 14.502, α 82.2, β 74.6, γ 77.4
Gd 0.605 0.857 0.845
Gd 0.604 0.857 0.345
Ho 0.508 0.384 0.771
Ho 0.508 0.384 0.271
Sc 0.006 0.449 0.759
Sc 0.005 0.449 0.259
Sn 0.967 0.047 0.991
Sn 0.966 0.047 0.491
Br 0.823 0.798 0.983
Br 0.280 0.832 0.986
Br 0.541 0.153 0.927
Br 0.047 0.127 0.796
Br 0.588 0.089 0.688
Br 0.691 0.499 0.893
Br 0.164 0.447 0.895
Br 0.833 0.410 0.635
Br 0.303 0.427 0.631
Br 0.446 0.718 0.731
Br 0.950 0.757 0.720
Br 0.822 0.798 0.483
Br 0.279 0.832 0.486
Br 0.540 0.153 0.427
Br 0.046 0.127 0.296
Br 0.588 0.089 0.188
Br 0.691 0.499 0.393
Br 0.164 0.447 0.395
Br 0.832 0.410 0.135
Br 0.302 0.427 0.131
Br 0.445 0.718 0.230
Br 0.949 0.757 0.220
Gd has 7 Br at 2.83–3.05 Å; Ho has 7 Br at 2.82–2.95 Å; Sc has 6 Br at 2.57–2.74 Å; Sn has 3 Br at 2.68–2.75 Å.
Volume 31.13 Å³/atom. Energy +10.5 meV/atom.
By those neighbours, no two Gd share an anion; no two Ho share an anion; no two Sc share an anion; no two Sn share an anion. All the bonds between cations and anions together form sheets.

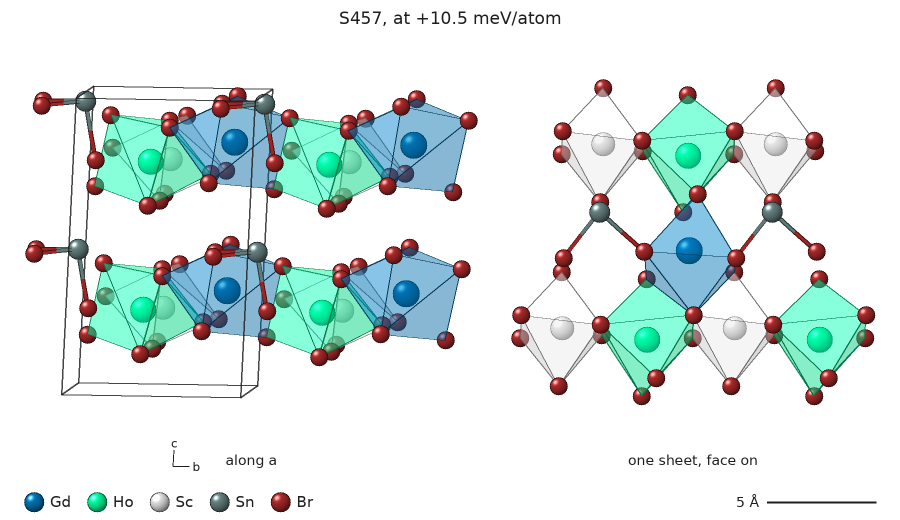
S457, at +10.5 meV/atom, seen along a (left) and as one sheet, face on (right), with its conventional cell outlined. Polyhedra are drawn round Gd, Ho and Sc.

S765, with 30 atoms in the cell that was calculated:
P-1; a 7.331, b 7.381, c 18.218, α 82.0, β 84.2, γ 88.1
Gd 2i 0.232 0.430 0.228
Ho 2i 0.553 0.724 0.554
Sc 2i 0.494 0.752 0.998
Sn 2i 0.181 0.147 0.751
Br 2i 0.100 0.701 0.324
Br 2i 0.453 0.718 0.145
Br 2i 0.042 0.357 0.852
Br 2i 0.837 0.810 0.631
Br 2i 0.504 0.792 0.850
Br 2i 0.568 0.451 0.308
Br 2i 0.005 0.160 0.183
Br 2i 0.256 0.562 0.505
Br 2i 0.675 0.966 0.426
Br 2i 0.753 0.500 0.995
Br 2i 0.246 0.015 0.997
Gd has 7 Br at 2.88–3.00 Å; Ho has 6 Br at 2.74–2.83 Å; Sc has 6 Br at 2.61–2.65 Å; Sn has 3 Br at 2.67–2.75 Å.
Volume 32.36 Å³/atom. Energy +15.1 meV/atom.
By those neighbours, no two Gd share an anion; the Ho polyhedra share edges with one another and form chains; the Sc polyhedra share edges with one another and form chains; no two Sn share an anion. All the bonds between cations and anions together form sheets.

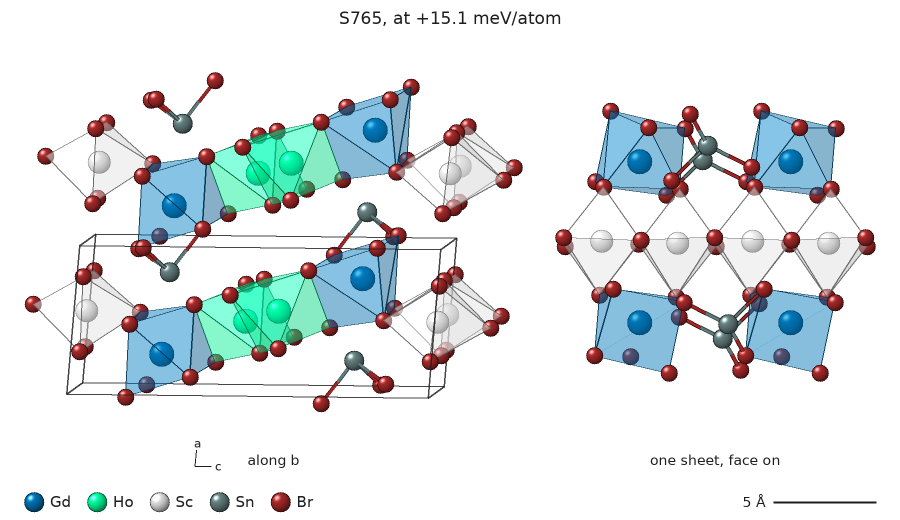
S765, at +15.1 meV/atom, seen along b (left) and as part of one sheet, face on (right), with its conventional cell outlined. Polyhedra are drawn round Gd, Ho and Sc.

The lowest state's formation energy from the elements is -1.805 eV per atom. It lies at +25.8 meV/atom against the lowest mixture of the competing phases that were tried.
